# The search for the structures of KRbV3AgO9 (part 1 of 2)

The nominal charges in KRbV3AgO9 are K +1, Rb +1, V +5, Ag +1 and O -2. A search relaxed 37015 starts, in cells of up to 60 atoms, and found 3245 distinct states, numbered from the lowest. These energies come from a learned interatomic potential, not from DFT, and are for static structures at zero pressure. They are in meV per atom above the lowest state. A structure is given by its space group, its conventional cell in Å and degrees, and one atom of each site, with its Wyckoff position and fractional coordinates. Wave vectors and meshes refer to the primitive cell that was calculated, which isn't always the one printed. An atom's neighbours are those within 1.2 times the distance of its nearest, with each distance scaled by the two atoms' covalent radii, and any within the sum of those radii.

## The course of the search

Of the states, 96 lie within 5 meV/atom of the lowest, 209 within 10, 1513 within 25, 2277 within 50 and 3116 within 100. After the first search, 3 more lineages each began from starts of their own, and then all were merged. Before the merger the first search ended at +11.7 meV/atom, and the others at 0.0, +1.2 and 0.0. No start reached the lowest state directly: it came from changing or reordering another. Within 50 meV/atom of it, starts reached 2212 states, 1533 of them only once and 189 twice. By the Chao1 estimate about 6180 more in that range were missed.

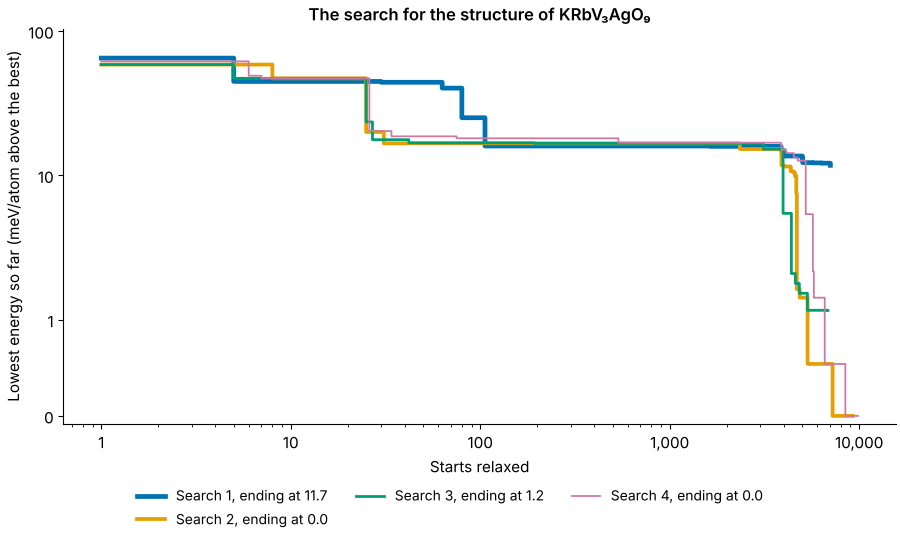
The lowest energy against the number of starts in 4 independent searches, which ended at 11.7, 0.0, 1.2 and 0.0 meV/atom above the lowest state. The first search's last step came from reordering its atoms. They were then merged, and 3,960 more starts, not shown, found nothing lower. The energy axis is linear up to 1 meV/atom and logarithmic above.

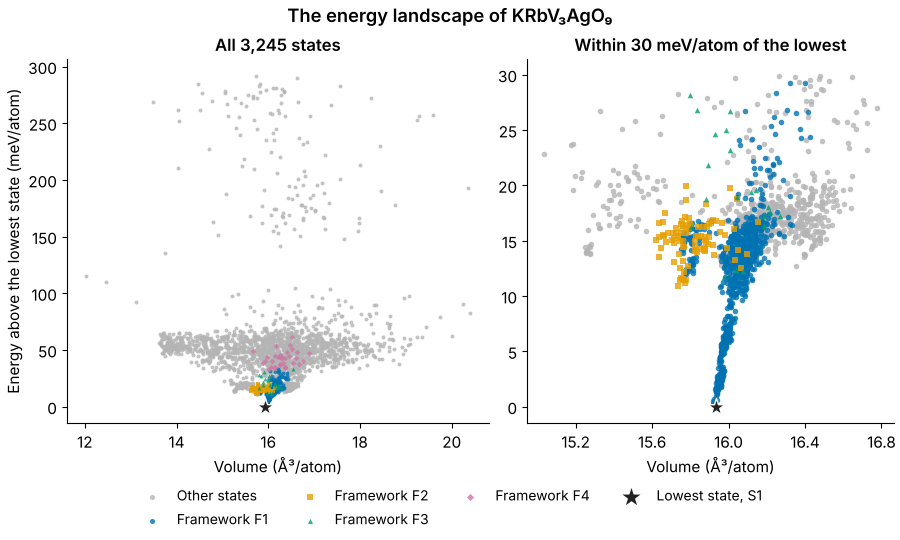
The energy and volume of the 3,245 states that the search relaxed fully, of which 1,573 lie within 30 meV/atom of the lowest. The lowest, S1, has space group C2/c and 15.93 Å³/atom. Only the lower starts were followed to the end, so high states are under-counted. A framework's colour marks any state that loosely matches its geometry, in a cell of any size.

## The low-lying structures

S1, with 60 atoms in the cell that was calculated:
C2/c; a 17.169, b 10.440, c 11.237, α 90.0, β 108.3, γ 90.0
K 4e 0.500 0.561 0.250
K 4e 0.500 0.162 0.250
Rb 8f 0.663 0.060 0.917
V 8f 0.392 0.654 0.934
V 8f 0.769 0.164 0.234
V 8f 0.436 0.822 0.402
Ag 8f 0.825 0.853 0.084
O 8f 0.886 0.013 0.997
O 8f 0.764 0.017 0.180
O 8f 0.440 0.967 0.350
O 8f 0.294 0.735 0.890
O 8f 0.372 0.725 0.275
O 8f 0.462 0.751 0.052
O 8f 0.423 0.639 0.810
O 8f 0.734 0.169 0.356
O 8f 0.601 0.825 0.980
Rb has 8 O at 2.85–3.03 Å; K has 6 or 8 O at 2.63–2.95 Å; V has 4 O at 1.64–1.81 Å; Ag has 6 O at 2.35–2.56 Å.
Volume 15.93 Å³/atom. Energy 0.0 meV/atom.
By those neighbours, the Rb polyhedra share edges with one another and form isolated groups; the K polyhedra share edges with one another and form isolated groups; the V polyhedra share corners with one another and form chains; the Ag polyhedra share edges with one another and form isolated groups. All the bonds between cations and anions together form a three-dimensional network.

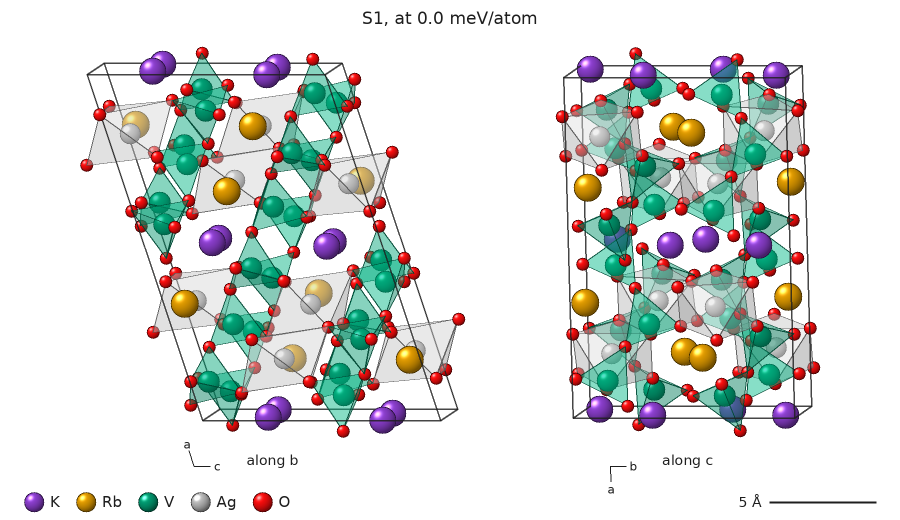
S1, at 0.0 meV/atom, seen along b (left) and along c (right), with its conventional cell outlined. Polyhedra are drawn round V and Ag, and the bonds of K and Rb are left out.

S2, with 60 atoms in the cell that was calculated:
P-1; a 8.801, b 8.814, c 13.145, α 81.1, β 80.7, γ 72.8
K 2i 0.182 0.486 0.914
K 2i 0.771 0.900 0.909
Rb 2i 0.440 0.556 0.256
Rb 2i 0.112 0.223 0.589
V 2i 0.085 0.759 0.122
V 2i 0.245 0.923 0.385
V 2i 0.246 0.586 0.547
V 2i 0.092 0.410 0.287
V 2i 0.420 0.084 0.778
V 2i 0.585 0.234 0.052
Ag 2i 0.849 0.150 0.257
Ag 2i 0.483 0.186 0.423
O 2i 0.063 0.035 0.371
O 2i 0.987 0.936 0.158
O 2i 0.273 0.307 0.313
O 2i 0.359 0.406 0.524
O 2i 0.374 0.916 0.263
O 2i 0.099 0.610 0.234
O 2i 0.954 0.428 0.405
O 2i 0.235 0.720 0.429
O 2i 0.031 0.325 0.203
O 2i 0.318 0.655 0.634
O 2i 0.322 0.989 0.470
O 2i 0.998 0.715 0.033
O 2i 0.400 0.336 0.036
O 2i 0.311 0.270 0.782
O 2i 0.713 0.235 0.929
O 2i 0.414 0.972 0.905
O 2i 0.351 0.693 0.861
O 2i 0.645 0.999 0.304
Rb has 8 O at 2.81–3.07 Å; K has 6 or 8 O at 2.62–3.02 Å; V has 4 O at 1.64–1.81 Å; Ag has 6 O at 2.38–2.52 Å.
Volume 15.92 Å³/atom. Energy +0.3 meV/atom.
By those neighbours, the Rb polyhedra share edges with one another and form isolated groups; the K polyhedra share edges with one another and form chains; the V polyhedra share corners with one another and form chains; the Ag polyhedra share edges with one another and form isolated groups. All the bonds between cations and anions together form a three-dimensional network.

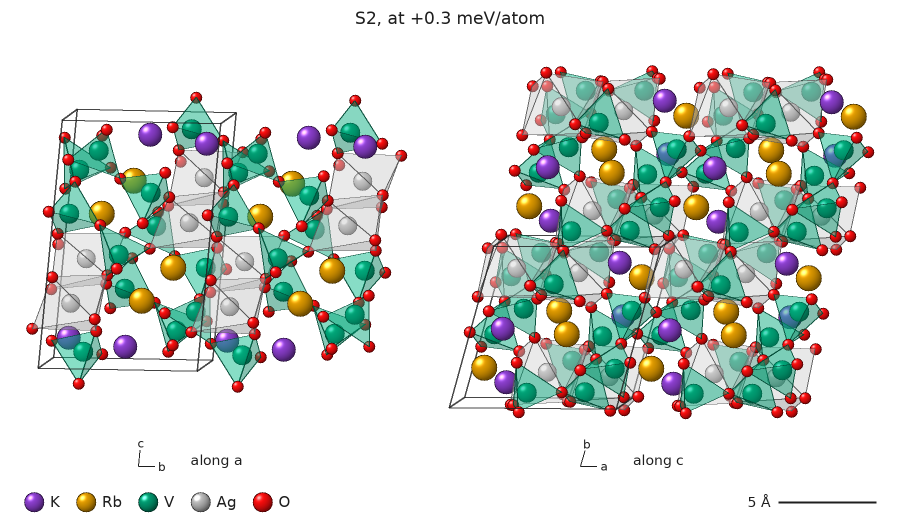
S2, at +0.3 meV/atom, seen along a (left) and along c (right), with its conventional cell outlined. Polyhedra are drawn round V and Ag, and the bonds of K and Rb are left out.

S3, with 60 atoms in the cell that was calculated:
P-1; a 10.057, b 10.096, c 11.202, α 74.4, β 74.2, γ 62.3
K 2i 0.732 0.597 0.583
K 2i 0.313 0.013 0.586
Rb 2i 0.380 0.274 0.915
Rb 2i 0.068 0.951 0.255
V 2i 0.058 0.402 0.736
V 2i 0.072 0.725 0.573
V 2i 0.408 0.716 0.405
V 2i 0.274 0.936 0.935
V 2i 0.387 0.066 0.236
V 2i 0.273 0.606 0.103
Ag 2i 0.645 0.352 0.243
Ag 2i 0.006 0.317 0.080
O 2i 0.975 0.436 0.389
O 2i 0.108 0.638 0.227
O 2i 0.111 0.750 0.697
O 2i 0.789 0.741 0.316
O 2i 0.082 0.438 0.862
O 2i 0.069 0.121 0.478
O 2i 0.305 0.776 0.063
O 2i 0.448 0.961 0.887
O 2i 0.374 0.886 0.287
O 2i 0.235 0.688 0.447
O 2i 0.405 0.123 0.353
O 2i 0.134 0.087 0.989
O 2i 0.243 0.571 0.980
O 2i 0.449 0.736 0.530
O 2i 0.229 0.902 0.819
O 2i 0.551 0.574 0.342
O 2i 0.418 0.460 0.160
O 2i 0.235 0.194 0.177
Rb has 8 O at 2.81–3.09 Å; K has 6 or 8 O at 2.62–2.98 Å; V has 4 O at 1.64–1.81 Å; Ag has 6 O at 2.36–2.53 Å.
Volume 15.92 Å³/atom. Energy +0.5 meV/atom.
By those neighbours, the Rb polyhedra share edges with one another and form isolated groups; the K polyhedra share edges with one another and form chains; the V polyhedra share corners with one another and form chains; the Ag polyhedra share edges with one another and form isolated groups. All the bonds between cations and anions together form a three-dimensional network.

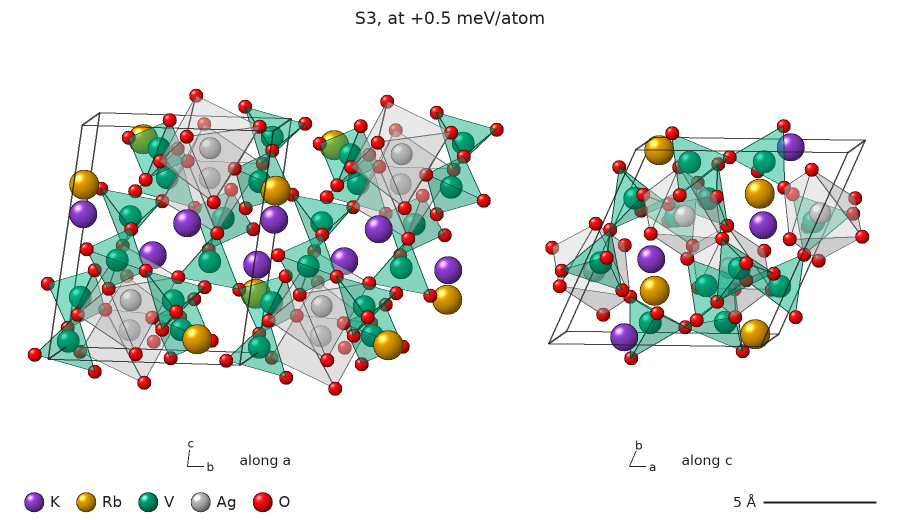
S3, at +0.5 meV/atom, seen along a (left) and along c (right), with its conventional cell outlined. Polyhedra are drawn round V and Ag, and the bonds of K and Rb are left out.

S4, with 60 atoms in the cell that was calculated:
P-1; a 8.785, b 10.062, c 11.971, α 83.1, β 75.1, γ 69.4
K 2i 0.884 0.876 0.022
K 2i 0.980 0.977 0.705
Rb 2i 0.343 0.372 0.950
Rb 2i 0.311 0.325 0.378
V 2i 0.221 0.656 0.161
V 2i 0.115 0.684 0.520
V 2i 0.336 0.754 0.872
V 2i 0.008 0.562 0.791
V 2i 0.560 0.981 0.808
V 2i 0.671 0.088 0.533
Ag 2i 0.450 0.441 0.646
Ag 2i 0.780 0.788 0.324
O 2i 0.827 0.507 0.812
O 2i 0.005 0.689 0.670
O 2i 0.327 0.656 0.010
O 2i 0.510 0.819 0.848
O 2i 0.993 0.635 0.910
O 2i 0.375 0.645 0.769
O 2i 0.953 0.207 0.811
O 2i 0.391 0.123 0.826
O 2i 0.181 0.423 0.765
O 2i 0.160 0.887 0.873
O 2i 0.997 0.665 0.441
O 2i 0.348 0.658 0.239
O 2i 0.154 0.851 0.485
O 2i 0.328 0.032 0.343
O 2i 0.301 0.996 0.585
O 2i 0.294 0.550 0.502
O 2i 0.507 0.776 0.449
O 2i 0.313 0.008 0.118
Rb has 8 or 10 O at 2.80–3.38 Å; K has 6 or 8 O at 2.61–2.94 Å; V has 4 O at 1.64–1.82 Å; Ag has 6 O at 2.34–2.54 Å.
Volume 15.94 Å³/atom. Energy +0.6 meV/atom.
By those neighbours, the Rb polyhedra share corners and edges with one another and form chains; the K polyhedra share edges with one another and form chains; the V polyhedra share corners with one another and form chains; the Ag polyhedra share edges with one another and form isolated groups. All the bonds between cations and anions together form a three-dimensional network.

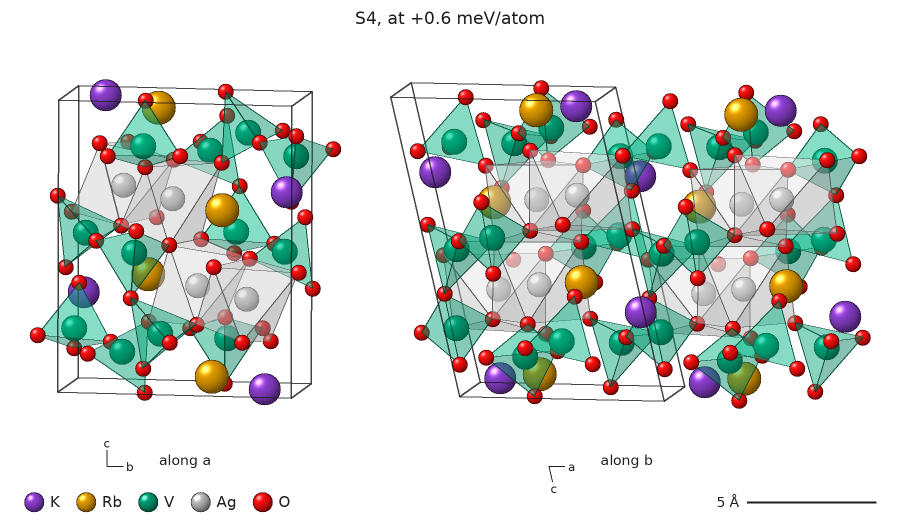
S4, at +0.6 meV/atom, seen along a (left) and along b (right), with its conventional cell outlined. Polyhedra are drawn round V and Ag, and the bonds of K and Rb are left out.

S5, with 60 atoms in the cell that was calculated:
C2/c; a 14.158, b 10.443, c 13.179, α 90.0, β 101.2, γ 90.0
K 4e 0.500 0.852 0.250
K 4e 0.500 0.437 0.250
Rb 8f 0.333 0.942 0.568
V 8f 0.416 0.653 0.449
V 8f 0.755 0.169 0.714
V 8f 0.419 0.824 0.887
Ag 8f 0.831 0.849 0.588
O 8f 0.791 0.026 0.683
O 8f 0.876 0.010 0.467
O 8f 0.544 0.971 0.624
O 8f 0.688 0.247 0.600
O 8f 0.476 0.725 0.569
O 8f 0.639 0.763 0.739
O 8f 0.654 0.819 0.529
O 8f 0.689 0.157 0.804
O 8f 0.490 0.648 0.366
Rb has 8 O at 2.83–3.12 Å; K has 6 or 8 O at 2.64–2.94 Å; V has 4 O at 1.64–1.82 Å; Ag has 6 O at 2.36–2.50 Å.
Volume 15.93 Å³/atom. Energy +0.7 meV/atom.
By those neighbours, the Rb polyhedra share edges with one another and form isolated groups; the K polyhedra share edges with one another and form isolated groups; the V polyhedra share corners with one another and form chains; the Ag polyhedra share edges with one another and form isolated groups. All the bonds between cations and anions together form a three-dimensional network.

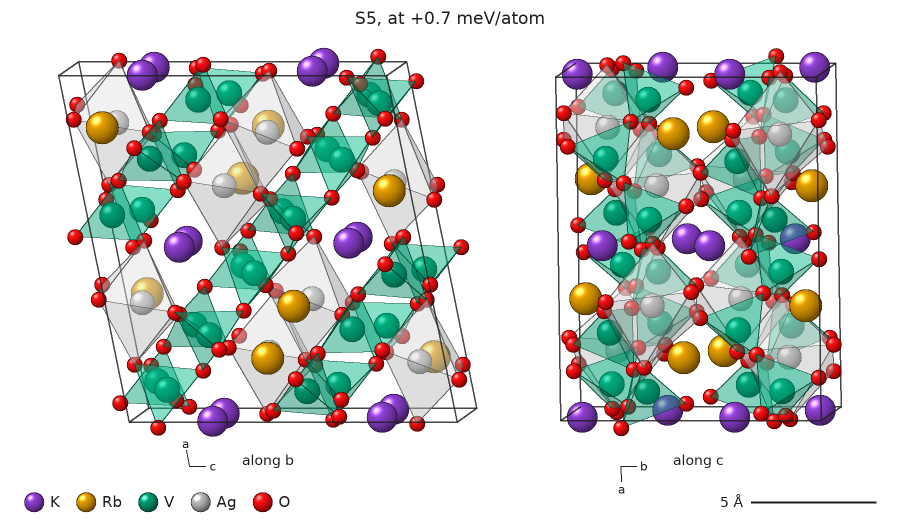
S5, at +0.7 meV/atom, seen along b (left) and along c (right), with its conventional cell outlined. Polyhedra are drawn round V and Ag, and the bonds of K and Rb are left out.

S6, with 60 atoms in the cell that was calculated:
P-1; a 8.806, b 10.082, c 11.937, α 82.9, β 75.1, γ 69.1
K 2i 0.289 0.776 0.312
K 2i 0.143 0.652 0.041
Rb 2i 0.811 0.317 0.376
Rb 2i 0.515 0.028 0.286
V 2i 0.055 0.984 0.823
V 2i 0.165 0.099 0.542
V 2i 0.379 0.323 0.480
V 2i 0.270 0.358 0.857
V 2i 0.498 0.418 0.197
V 2i 0.166 0.238 0.130
Ag 2i 0.612 0.113 0.982
Ag 2i 0.049 0.543 0.346
O 2i 0.657 0.843 0.479
O 2i 0.839 0.016 0.329
O 2i 0.809 0.990 0.571
O 2i 0.799 0.542 0.505
O 2i 0.007 0.762 0.444
O 2i 0.818 0.007 0.101
O 2i 0.989 0.181 0.146
O 2i 0.161 0.364 0.008
O 2i 0.496 0.313 0.330
O 2i 0.669 0.485 0.175
O 2i 0.147 0.314 0.249
O 2i 0.536 0.320 0.086
O 2i 0.120 0.879 0.150
O 2i 0.565 0.787 0.164
O 2i 0.341 0.099 0.107
O 2i 0.317 0.548 0.207
O 2i 0.141 0.362 0.778
O 2i 0.494 0.347 0.559
Rb has 8 O at 2.82–3.06 Å; K has 6 or 8 O at 2.62–2.95 Å; V has 4 O at 1.64–1.81 Å; Ag has 6 O at 2.35–2.53 Å.
Volume 15.94 Å³/atom. Energy +1.0 meV/atom.
By those neighbours, the Rb polyhedra share edges with one another and form isolated groups; the K polyhedra share edges with one another and form isolated groups; the V polyhedra share corners with one another and form chains; the Ag polyhedra share edges with one another and form isolated groups. All the bonds between cations and anions together form a three-dimensional network.

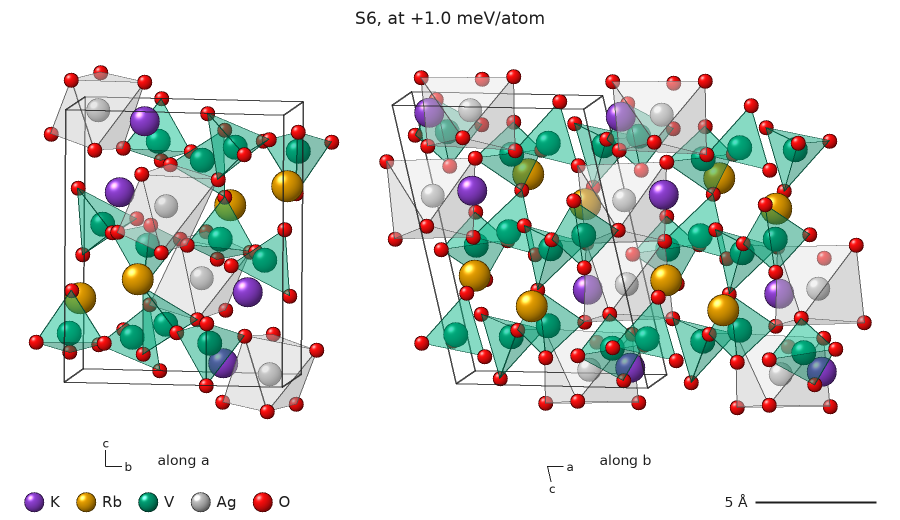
S6, at +1.0 meV/atom, seen along a (left) and along b (right), with its conventional cell outlined. Polyhedra are drawn round V and Ag, and the bonds of K and Rb are left out.

S7, with 60 atoms in the cell that was calculated:
P1; a 10.064, b 10.074, c 11.213, α 74.3, β 74.3, γ 62.5
K 0.507 0.322 0.573
K 0.558 0.934 0.737
K 0.105 0.726 0.572
K 0.824 0.003 0.076
Rb 0.892 0.273 0.408
Rb 0.221 0.603 0.071
Rb 0.765 0.383 0.904
Rb 0.443 0.063 0.240
V 0.115 0.932 0.258
V 0.906 0.050 0.725
V 0.778 0.922 0.425
V 0.235 0.056 0.559
V 0.770 0.598 0.589
V 0.559 0.731 0.051
V 0.428 0.616 0.750
V 0.896 0.715 0.884
V 0.429 0.272 0.916
V 0.212 0.400 0.395
V 0.099 0.269 0.088
V 0.552 0.405 0.226
Ag 0.489 0.692 0.402
Ag 0.139 0.340 0.741
Ag 0.190 0.986 0.906
Ag 0.840 0.640 0.238
O 0.069 0.017 0.599
O 0.868 0.883 0.766
O 0.947 0.958 0.378
O 0.134 0.109 0.215
O 0.739 0.887 0.306
O 0.760 0.198 0.672
O 0.268 0.091 0.682
O 0.096 0.890 0.133
O 0.943 0.084 0.845
O 0.262 0.794 0.319
O 0.385 0.915 0.502
O 0.633 0.067 0.481
O 0.721 0.693 0.925
O 0.521 0.564 0.097
O 0.604 0.637 0.712
O 0.814 0.760 0.551
O 0.386 0.601 0.623
O 0.416 0.879 0.995
O 0.933 0.735 0.011
O 0.732 0.570 0.465
O 0.597 0.767 0.171
O 0.910 0.444 0.643
O 0.037 0.569 0.824
O 0.289 0.761 0.813
O 0.380 0.375 0.276
O 0.198 0.220 0.436
O 0.268 0.303 0.044
O 0.455 0.446 0.866
O 0.063 0.234 0.967
O 0.064 0.533 0.333
O 0.595 0.441 0.343
O 0.399 0.222 0.801
O 0.227 0.445 0.520
O 0.578 0.136 0.972
O 0.692 0.255 0.174
O 0.953 0.415 0.142
Rb has 8 O at 2.77–3.05 Å; K has 6 or 8 O at 2.62–3.01 Å; V has 4 O at 1.64–1.81 Å; Ag has 6 O at 2.37–2.57 Å.
Volume 15.94 Å³/atom. Energy +1.2 meV/atom.
By those neighbours, the Rb polyhedra share edges with one another and form isolated groups; the K polyhedra share edges with one another and form isolated groups and chains; the V polyhedra share corners with one another and form chains; the Ag polyhedra share edges with one another and form isolated groups. All the bonds between cations and anions together form a three-dimensional network.

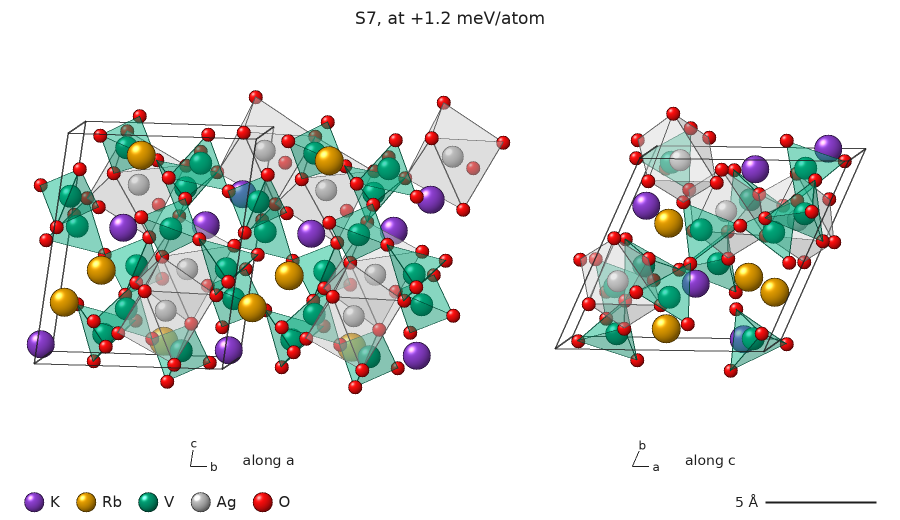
S7, at +1.2 meV/atom, seen along a (left) and along c (right), with its conventional cell outlined. Polyhedra are drawn round V and Ag, and the bonds of K and Rb are left out.

S8, with 60 atoms in the cell that was calculated:
P1; a 8.797, b 10.062, c 11.961, α 82.9, β 75.1, γ 69.3
K 0.881 0.381 0.022
K 0.310 0.822 0.378
K 0.112 0.624 0.984
K 0.023 0.516 0.298
Rb 0.980 0.476 0.706
Rb 0.347 0.867 0.951
Rb 0.688 0.181 0.621
Rb 0.658 0.132 0.051
V 0.225 0.154 0.161
V 0.120 0.179 0.516
V 0.338 0.252 0.874
V 0.008 0.063 0.790
V 0.552 0.484 0.810
V 0.439 0.521 0.196
V 0.666 0.589 0.532
V 0.338 0.406 0.467
V 0.890 0.811 0.480
V 0.778 0.847 0.843
V 0.998 0.937 0.210
V 0.659 0.749 0.132
Ag 0.453 0.940 0.645
Ag 0.784 0.287 0.322
Ag 0.221 0.710 0.675
Ag 0.554 0.053 0.356
O 0.826 0.010 0.813
O 0.007 0.184 0.665
O 0.334 0.150 0.010
O 0.511 0.318 0.850
O 0.992 0.142 0.906
O 0.373 0.148 0.768
O 0.953 0.711 0.817
O 0.380 0.623 0.826
O 0.182 0.924 0.767
O 0.163 0.385 0.880
O 0.999 0.166 0.437
O 0.349 0.163 0.239
O 0.163 0.344 0.483
O 0.331 0.533 0.347
O 0.665 0.474 0.659
O 0.843 0.648 0.512
O 0.314 0.483 0.587
O 0.697 0.499 0.417
O 0.295 0.041 0.497
O 0.715 0.948 0.502
O 0.514 0.269 0.444
O 0.489 0.726 0.545
O 0.311 0.509 0.123
O 0.673 0.500 0.887
O 0.486 0.684 0.155
O 0.671 0.847 0.995
O 0.000 0.807 0.329
O 0.177 0.991 0.193
O 0.618 0.857 0.237
O 0.013 0.866 0.089
O 0.609 0.380 0.176
O 0.050 0.292 0.185
O 0.834 0.616 0.133
O 0.824 0.076 0.235
O 0.653 0.841 0.764
O 0.016 0.820 0.557
Rb has 8 or 9 O at 2.77–3.39 Å (uncounted ones from 3.41); K has 6 or 8 O at 2.60–2.99 Å; V has 4 O at 1.64–1.81 Å; Ag has 6 O at 2.33–2.52 Å.
Volume 15.94 Å³/atom. Energy +1.2 meV/atom.
By those neighbours, the Rb polyhedra share corners and edges with one another and form isolated groups; the K polyhedra share edges with one another and form isolated groups; the V polyhedra share corners with one another and form chains; the Ag polyhedra share edges with one another and form isolated groups. All the bonds between cations and anions together form a three-dimensional network.

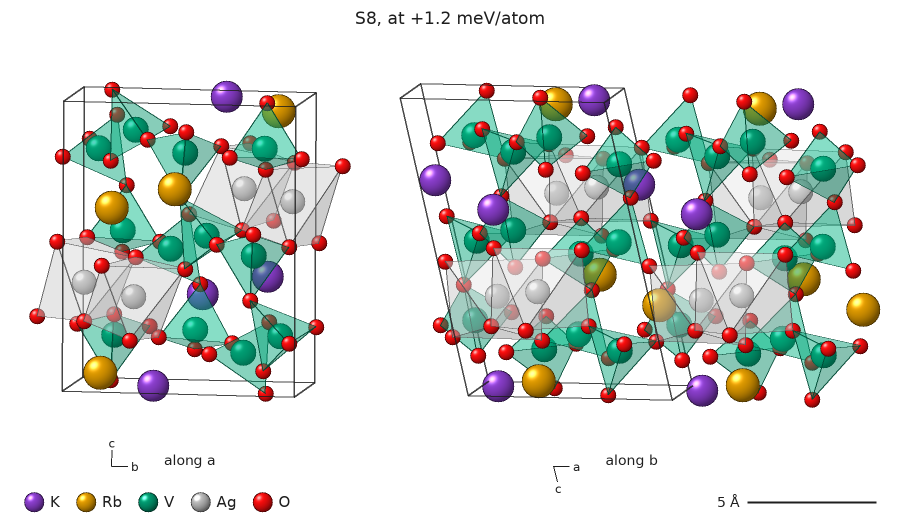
S8, at +1.2 meV/atom, seen along a (left) and along b (right), with its conventional cell outlined. Polyhedra are drawn round V and Ag, and the bonds of K and Rb are left out.

S9, with 60 atoms in the cell that was calculated:
P-1; a 8.808, b 10.101, c 11.907, α 82.8, β 75.1, γ 69.1
K 2i 0.051 0.050 0.849
K 2i 0.816 0.800 0.878
Rb 2i 0.141 0.156 0.541
Rb 2i 0.522 0.513 0.787
V 2i 0.397 0.812 0.987
V 2i 0.285 0.849 0.356
V 2i 0.507 0.922 0.705
V 2i 0.177 0.732 0.631
V 2i 0.051 0.484 0.314
V 2i 0.162 0.592 0.034
Ag 2i 0.622 0.615 0.487
Ag 2i 0.282 0.282 0.812
O 2i 0.996 0.678 0.652
O 2i 0.174 0.857 0.508
O 2i 0.506 0.810 0.836
O 2i 0.682 0.982 0.684
O 2i 0.159 0.806 0.751
O 2i 0.537 0.828 0.593
O 2i 0.124 0.377 0.667
O 2i 0.535 0.283 0.662
O 2i 0.351 0.595 0.606
O 2i 0.334 0.059 0.715
O 2i 0.168 0.824 0.280
O 2i 0.530 0.803 0.064
O 2i 0.666 0.343 0.985
O 2i 0.836 0.523 0.836
O 2i 0.807 0.498 0.080
O 2i 0.766 0.041 0.987
O 2i 0.018 0.277 0.951
O 2i 0.829 0.506 0.604
Rb has 8 O at 2.79–3.07 Å; K has 6 or 8 O at 2.61–3.03 Å; V has 4 O at 1.64–1.81 Å; Ag has 6 O at 2.36–2.53 Å.
Volume 15.93 Å³/atom. Energy +1.3 meV/atom.
By those neighbours, the Rb polyhedra share edges with one another and form isolated groups; the K polyhedra share edges with one another and form isolated groups; the V polyhedra share corners with one another and form chains; the Ag polyhedra share edges with one another and form isolated groups. All the bonds between cations and anions together form a three-dimensional network.

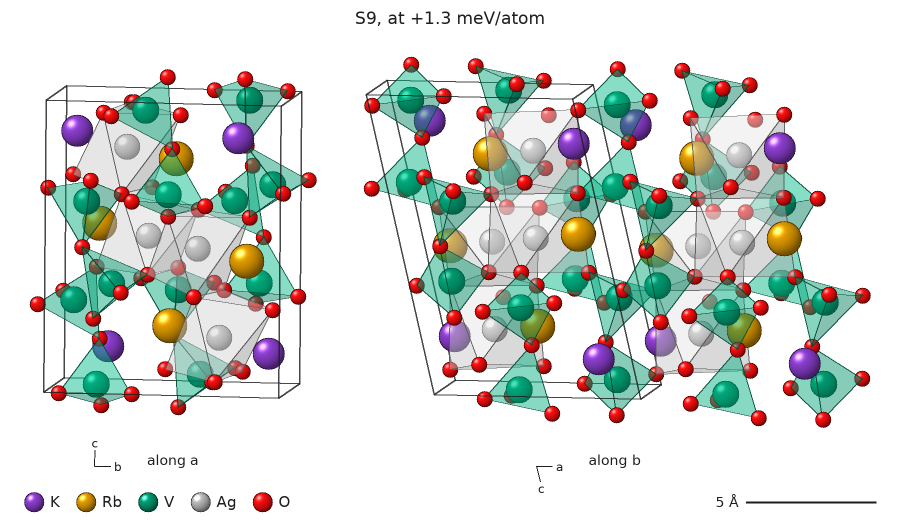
S9, at +1.3 meV/atom, seen along a (left) and along b (right), with its conventional cell outlined. Polyhedra are drawn round V and Ag, and the bonds of K and Rb are left out.

S10, with 60 atoms in the cell that was calculated:
P1; a 8.801, b 10.103, c 11.920, α 82.7, β 75.1, γ 69.1
K 0.614 0.124 0.982
K 0.525 0.017 0.292
K 0.485 0.968 0.710
K 0.724 0.216 0.676
Rb 0.149 0.649 0.046
Rb 0.847 0.371 0.954
Rb 0.808 0.328 0.371
Rb 0.186 0.680 0.618
V 0.384 0.318 0.475
V 0.275 0.355 0.843
V 0.486 0.441 0.203
V 0.164 0.246 0.128
V 0.714 0.659 0.152
V 0.614 0.684 0.515
V 0.830 0.761 0.870
V 0.504 0.579 0.794
V 0.067 0.978 0.816
V 0.948 0.021 0.189
V 0.181 0.087 0.534
V 0.838 0.901 0.462
Ag 0.045 0.553 0.348
Ag 0.951 0.449 0.643
Ag 0.384 0.886 0.022
Ag 0.285 0.788 0.318
O 0.987 0.187 0.150
O 0.170 0.353 0.994
O 0.493 0.311 0.323
O 0.664 0.498 0.184
O 0.130 0.346 0.237
O 0.502 0.370 0.082
O 0.126 0.886 0.167
O 0.542 0.801 0.170
O 0.337 0.109 0.124
O 0.311 0.578 0.231
O 0.143 0.362 0.765
O 0.502 0.344 0.550
O 0.332 0.513 0.815
O 0.500 0.695 0.665
O 0.830 0.653 0.003
O 0.005 0.823 0.847
O 0.478 0.665 0.909
O 0.860 0.665 0.759
O 0.440 0.210 0.815
O 0.902 0.123 0.840
O 0.684 0.446 0.774
O 0.650 0.893 0.882
O 0.496 0.666 0.435
O 0.836 0.665 0.234
O 0.658 0.847 0.476
O 0.839 0.028 0.341
O 0.176 0.976 0.665
O 0.356 0.148 0.515
O 0.816 0.971 0.584
O 0.215 0.993 0.421
O 0.790 0.547 0.501
O 0.203 0.449 0.495
O 0.014 0.764 0.437
O 0.007 0.224 0.542
O 0.824 0.003 0.115
O 0.198 0.973 0.894
Rb has 8 O at 2.77–3.07 Å; K has 6 or 8 O at 2.60–3.01 Å; V has 4 O at 1.64–1.81 Å; Ag has 6 O at 2.36–2.54 Å.
Volume 15.93 Å³/atom. Energy +1.4 meV/atom.
By those neighbours, the Rb polyhedra share edges with one another and form isolated groups; the K polyhedra share edges with one another and form chains; the V polyhedra share corners with one another and form chains; the Ag polyhedra share edges with one another and form isolated groups. All the bonds between cations and anions together form a three-dimensional network.

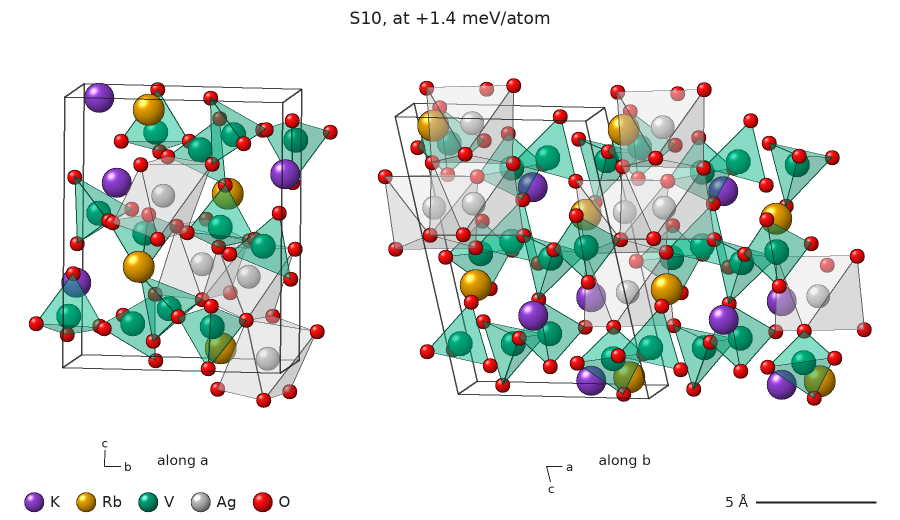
S10, at +1.4 meV/atom, seen along a (left) and along b (right), with its conventional cell outlined. Polyhedra are drawn round V and Ag, and the bonds of K and Rb are left out.

S11, with 60 atoms in the cell that was calculated:
P1; a 10.062, b 10.094, c 11.214, α 74.3, β 74.1, γ 62.3
K 0.598 0.407 0.496
K 0.183 0.820 0.498
K 0.226 0.433 0.664
K 0.301 0.692 0.999
Rb 0.981 0.363 0.336
Rb 0.651 0.020 0.667
Rb 0.850 0.469 0.828
Rb 0.534 0.141 0.166
V 0.859 0.015 0.341
V 0.989 0.139 0.656
V 0.982 0.812 0.824
V 0.193 0.018 0.184
V 0.506 0.702 0.683
V 0.646 0.810 0.984
V 0.642 0.480 0.146
V 0.842 0.691 0.508
V 0.188 0.353 0.017
V 0.302 0.484 0.313
V 0.322 0.136 0.485
V 0.523 0.357 0.850
Ag 0.559 0.768 0.329
Ag 0.273 0.066 0.841
Ag 0.926 0.731 0.163
Ag 0.912 0.099 0.000
O 0.709 0.160 0.393
O 0.844 0.287 0.604
O 0.132 0.668 0.770
O 0.338 0.875 0.243
O 0.027 0.050 0.306
O 0.952 0.973 0.697
O 0.150 0.105 0.528
O 0.889 0.852 0.466
O 0.834 0.981 0.215
O 0.025 0.171 0.779
O 0.359 0.160 0.610
O 0.802 0.663 0.386
O 0.367 0.845 0.748
O 0.502 0.959 0.929
O 0.783 0.331 0.090
O 0.984 0.537 0.559
O 0.681 0.727 0.636
O 0.610 0.643 0.021
O 0.813 0.778 0.862
O 0.541 0.535 0.803
O 0.461 0.681 0.561
O 0.677 0.841 0.109
O 0.013 0.847 0.948
O 0.499 0.311 0.731
O 0.041 0.500 0.071
O 0.153 0.612 0.251
O 0.466 0.993 0.425
O 0.674 0.223 0.906
O 0.358 0.386 0.974
O 0.287 0.305 0.366
O 0.468 0.455 0.191
O 0.221 0.190 0.143
O 0.150 0.316 0.898
O 0.320 0.541 0.430
O 0.685 0.512 0.264
O 0.167 0.978 0.061
Rb has 8 O at 2.78–3.07 Å; K has 6 or 8 O at 2.60–3.04 Å; V has 4 O at 1.64–1.81 Å; Ag has 6 O at 2.33–2.58 Å.
Volume 15.93 Å³/atom. Energy +1.4 meV/atom.
By those neighbours, the Rb polyhedra share edges with one another and form isolated groups; the K polyhedra share edges with one another and form isolated groups; the V polyhedra share corners with one another and form chains; the Ag polyhedra share edges with one another and form isolated groups. All the bonds between cations and anions together form a three-dimensional network.

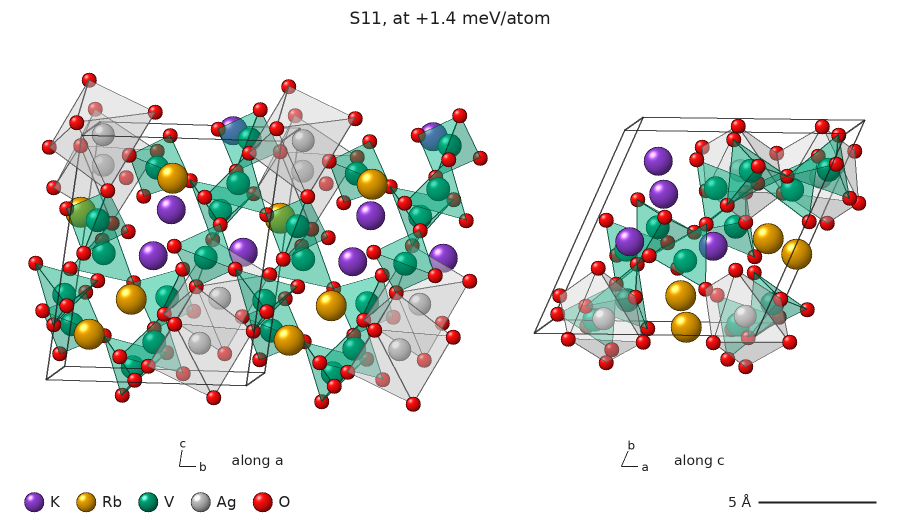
S11, at +1.4 meV/atom, seen along a (left) and along c (right), with its conventional cell outlined. Polyhedra are drawn round V and Ag, and the bonds of K and Rb are left out.

S12, with 60 atoms in the cell that was calculated:
P1; a 8.800, b 8.822, c 13.165, α 80.9, β 80.6, γ 72.7
K 0.351 0.654 0.748
K 0.986 0.680 0.922
K 0.608 0.723 0.093
K 0.399 0.268 0.922
Rb 0.280 0.390 0.420
Rb 0.941 0.066 0.743
Rb 0.728 0.613 0.579
Rb 0.059 0.943 0.246
V 0.081 0.755 0.544
V 0.922 0.585 0.283
V 0.265 0.577 0.121
V 0.419 0.750 0.380
V 0.752 0.406 0.888
V 0.585 0.252 0.611
V 0.921 0.249 0.447
V 0.085 0.412 0.713
V 0.413 0.088 0.219
V 0.260 0.924 0.958
V 0.584 0.931 0.781
V 0.746 0.083 0.056
Ag 0.687 0.982 0.412
Ag 0.655 0.351 0.255
Ag 0.320 0.019 0.575
Ag 0.017 0.318 0.091
O 0.812 0.765 0.307
O 0.900 0.862 0.520
O 0.533 0.570 0.359
O 0.446 0.475 0.149
O 0.932 0.450 0.402
O 0.218 0.737 0.426
O 0.410 0.882 0.260
O 0.123 0.595 0.237
O 0.488 0.821 0.466
O 0.206 0.494 0.037
O 0.849 0.520 0.195
O 0.148 0.837 0.626
O 0.473 0.436 0.617
O 0.568 0.506 0.869
O 0.184 0.234 0.679
O 0.103 0.137 0.465
O 0.585 0.136 0.737
O 0.883 0.407 0.766
O 0.070 0.557 0.599
O 0.789 0.259 0.568
O 0.172 0.457 0.801
O 0.847 0.179 0.362
O 0.521 0.169 0.529
O 0.811 0.481 0.976
O 0.159 0.103 0.991
O 0.229 0.199 0.207
O 0.851 0.896 0.049
O 0.769 0.824 0.794
O 0.275 0.778 0.071
O 0.539 0.086 0.096
O 0.752 0.201 0.930
O 0.461 0.930 0.906
O 0.815 0.161 0.139
O 0.515 0.861 0.695
O 0.174 0.875 0.871
O 0.491 0.153 0.304
Rb has 8 O at 2.76–3.07 Å; K has 6 or 8 O at 2.60–3.09 Å; V has 4 O at 1.64–1.82 Å; Ag has 6 O at 2.38–2.55 Å.
Volume 15.94 Å³/atom. Energy +1.4 meV/atom.
By those neighbours, the Rb polyhedra share edges with one another and form isolated groups; the K polyhedra share edges with one another and form chains; the V polyhedra share corners with one another and form chains; the Ag polyhedra share edges with one another and form isolated groups. All the bonds between cations and anions together form a three-dimensional network.

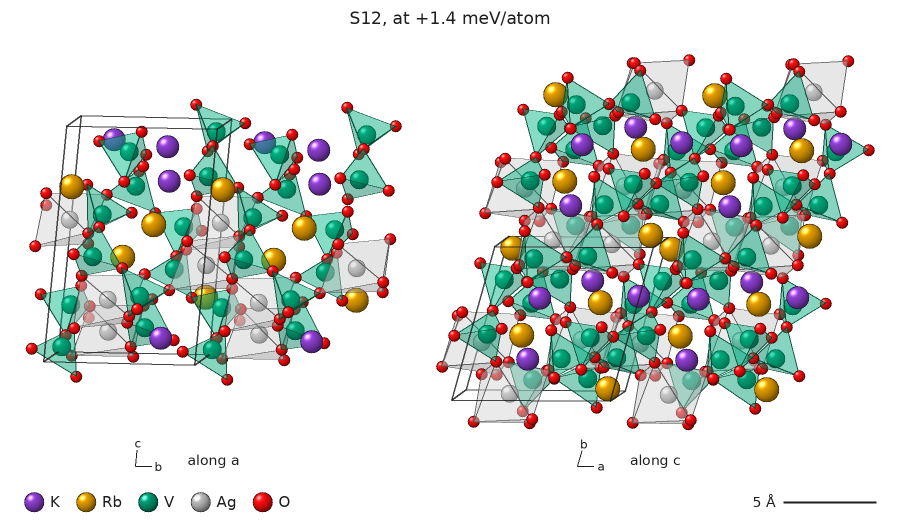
S12, at +1.4 meV/atom, seen along a (left) and along c (right), with its conventional cell outlined. Polyhedra are drawn round V and Ag, and the bonds of K and Rb are left out.

S13, with 60 atoms in the cell that was calculated:
P1; a 10.073, b 10.104, c 11.200, α 74.3, β 74.1, γ 62.2
K 0.403 0.282 0.420
K 0.018 0.319 0.579
K 0.642 0.350 0.756
K 0.601 0.735 0.583
Rb 0.718 0.612 0.082
Rb 0.061 0.931 0.747
Rb 0.265 0.385 0.911
Rb 0.956 0.061 0.252
V 0.608 0.939 0.271
V 0.404 0.061 0.735
V 0.277 0.929 0.426
V 0.735 0.055 0.568
V 0.267 0.602 0.589
V 0.061 0.727 0.068
V 0.928 0.616 0.760
V 0.392 0.737 0.904
V 0.942 0.272 0.932
V 0.719 0.402 0.402
V 0.606 0.270 0.106
V 0.064 0.394 0.233
Ag 0.980 0.684 0.412
Ag 0.686 0.985 0.923
Ag 0.329 0.019 0.082
Ag 0.342 0.649 0.245
O 0.565 0.022 0.608
O 0.360 0.898 0.777
O 0.441 0.971 0.393
O 0.639 0.109 0.233
O 0.256 0.894 0.298
O 0.262 0.213 0.681
O 0.768 0.080 0.694
O 0.579 0.907 0.146
O 0.443 0.089 0.857
O 0.752 0.792 0.329
O 0.883 0.913 0.509
O 0.123 0.071 0.477
O 0.226 0.698 0.944
O 0.033 0.556 0.107
O 0.104 0.637 0.715
O 0.310 0.765 0.550
O 0.883 0.597 0.637
O 0.914 0.871 0.012
O 0.419 0.774 0.029
O 0.229 0.572 0.466
O 0.089 0.763 0.192
O 0.408 0.450 0.642
O 0.544 0.594 0.852
O 0.791 0.763 0.822
O 0.887 0.372 0.282
O 0.701 0.224 0.449
O 0.779 0.298 0.058
O 0.958 0.450 0.882
O 0.562 0.236 0.990
O 0.571 0.535 0.341
O 0.115 0.422 0.348
O 0.919 0.221 0.814
O 0.737 0.453 0.522
O 0.095 0.141 0.988
O 0.199 0.244 0.175
O 0.465 0.418 0.162
Rb has 8 O at 2.77–3.10 Å; K has 6 or 8 O at 2.61–3.07 Å; V has 4 O at 1.64–1.81 Å; Ag has 6 O at 2.37–2.55 Å.
Volume 15.93 Å³/atom. Energy +1.5 meV/atom.
By those neighbours, the Rb polyhedra share edges with one another and form isolated groups; the K polyhedra share edges with one another and form chains; the V polyhedra share corners with one another and form chains; the Ag polyhedra share edges with one another and form isolated groups. All the bonds between cations and anions together form a three-dimensional network.

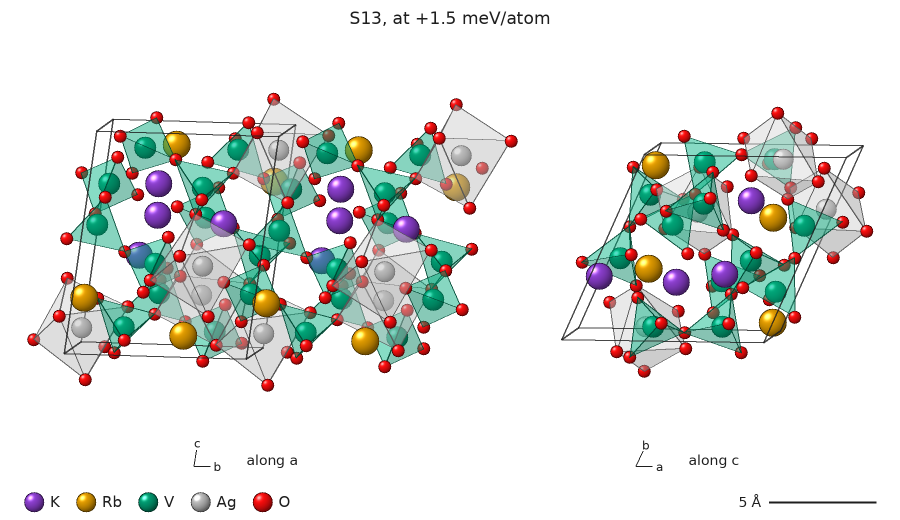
S13, at +1.5 meV/atom, seen along a (left) and along c (right), with its conventional cell outlined. Polyhedra are drawn round V and Ag, and the bonds of K and Rb are left out.

S14, with 60 atoms in the cell that was calculated:
P1; a 8.804, b 10.059, c 11.954, α 83.0, β 75.1, γ 69.3
K 0.883 0.378 0.018
K 0.978 0.478 0.703
K 0.311 0.821 0.378
K 0.115 0.620 0.980
Rb 0.345 0.867 0.949
Rb 0.690 0.178 0.622
Rb 0.655 0.133 0.049
Rb 0.022 0.517 0.296
V 0.223 0.152 0.158
V 0.116 0.184 0.518
V 0.337 0.251 0.870
V 0.009 0.061 0.791
V 0.555 0.482 0.808
V 0.443 0.520 0.194
V 0.663 0.593 0.533
V 0.336 0.409 0.469
V 0.885 0.816 0.482
V 0.777 0.845 0.841
V 0.998 0.934 0.210
V 0.659 0.750 0.129
Ag 0.449 0.944 0.642
Ag 0.781 0.287 0.323
Ag 0.217 0.711 0.675
Ag 0.549 0.057 0.353
O 0.828 0.006 0.812
O 0.006 0.187 0.669
O 0.330 0.151 0.007
O 0.509 0.318 0.848
O 0.994 0.134 0.909
O 0.376 0.145 0.764
O 0.949 0.705 0.815
O 0.385 0.623 0.826
O 0.182 0.921 0.765
O 0.161 0.384 0.871
O 0.991 0.178 0.440
O 0.345 0.166 0.236
O 0.161 0.348 0.488
O 0.332 0.531 0.345
O 0.666 0.472 0.657
O 0.840 0.652 0.517
O 0.311 0.490 0.587
O 0.693 0.506 0.416
O 0.289 0.045 0.495
O 0.709 0.952 0.499
O 0.512 0.272 0.447
O 0.486 0.729 0.548
O 0.320 0.506 0.117
O 0.681 0.495 0.882
O 0.486 0.685 0.154
O 0.668 0.848 0.992
O 0.999 0.810 0.333
O 0.179 0.988 0.192
O 0.622 0.855 0.235
O 0.015 0.858 0.092
O 0.614 0.379 0.176
O 0.046 0.286 0.181
O 0.834 0.616 0.125
O 0.824 0.073 0.233
O 0.650 0.843 0.762
O 0.006 0.831 0.561
Rb has 8 or 9 O at 2.76–3.39 Å (uncounted ones from 3.40); K has 6 or 8 O at 2.59–2.98 Å; V has 4 O at 1.64–1.82 Å; Ag has 6 O at 2.36–2.53 Å.
Volume 15.94 Å³/atom. Energy +1.5 meV/atom.
By those neighbours, the Rb polyhedra share corners and edges with one another and form isolated groups; the K polyhedra share edges with one another and form isolated groups; the V polyhedra share corners with one another and form chains; the Ag polyhedra share edges with one another and form isolated groups. All the bonds between cations and anions together form a three-dimensional network.

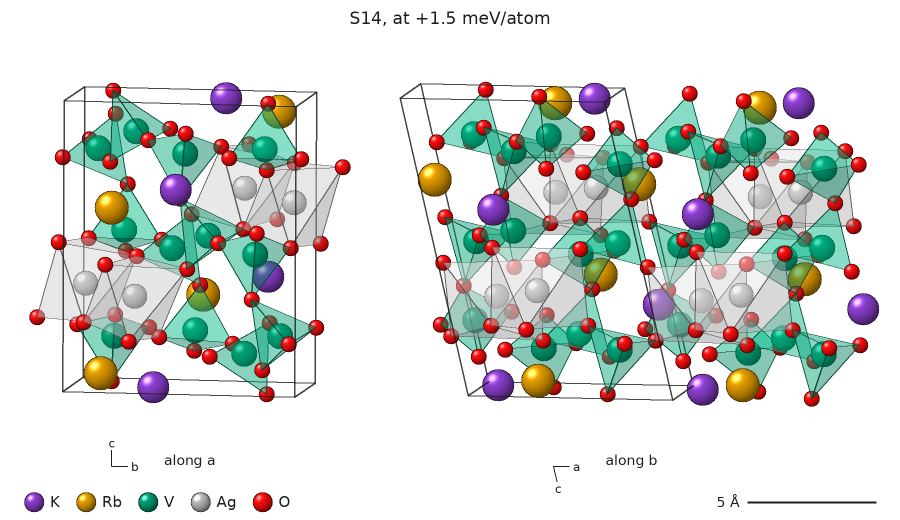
S14, at +1.5 meV/atom, seen along a (left) and along b (right), with its conventional cell outlined. Polyhedra are drawn round V and Ag, and the bonds of K and Rb are left out.

S15, with 60 atoms in the cell that was calculated:
P1; a 10.062, b 10.073, c 11.217, α 74.3, β 74.3, γ 62.5
K 0.588 0.410 0.496
K 0.189 0.811 0.501
K 0.850 0.474 0.832
K 0.905 0.091 0.999
Rb 0.974 0.354 0.334
Rb 0.643 0.026 0.665
Rb 0.305 0.688 0.000
Rb 0.525 0.145 0.166
V 0.863 0.006 0.349
V 0.986 0.138 0.652
V 0.981 0.798 0.816
V 0.199 0.016 0.183
V 0.513 0.699 0.682
V 0.643 0.814 0.981
V 0.636 0.489 0.151
V 0.854 0.681 0.518
V 0.179 0.356 0.015
V 0.296 0.484 0.320
V 0.315 0.142 0.487
V 0.509 0.360 0.843
Ag 0.571 0.776 0.332
Ag 0.270 0.074 0.833
Ag 0.218 0.429 0.668
Ag 0.922 0.723 0.168
O 0.720 0.154 0.401
O 0.839 0.278 0.595
O 0.124 0.654 0.756
O 0.347 0.879 0.242
O 0.033 0.039 0.303
O 0.955 0.967 0.698
O 0.149 0.103 0.526
O 0.896 0.845 0.476
O 0.824 0.970 0.230
O 0.016 0.184 0.769
O 0.344 0.179 0.610
O 0.815 0.651 0.396
O 0.376 0.845 0.744
O 0.500 0.963 0.926
O 0.778 0.341 0.096
O 0.994 0.528 0.574
O 0.690 0.719 0.642
O 0.604 0.648 0.023
O 0.806 0.774 0.856
O 0.543 0.529 0.799
O 0.471 0.684 0.555
O 0.679 0.847 0.102
O 0.016 0.819 0.943
O 0.471 0.323 0.725
O 0.034 0.500 0.071
O 0.149 0.617 0.257
O 0.466 0.000 0.432
O 0.656 0.215 0.895
O 0.348 0.390 0.971
O 0.280 0.305 0.362
O 0.465 0.457 0.202
O 0.217 0.194 0.140
O 0.140 0.322 0.894
O 0.309 0.531 0.444
O 0.680 0.525 0.267
O 0.179 0.976 0.057
Rb has 8 O at 2.75–3.04 Å; K has 6 or 8 O at 2.62–2.99 Å; V has 4 O at 1.64–1.81 Å; Ag has 6 O at 2.38–2.55 Å.
Volume 15.94 Å³/atom. Energy +1.5 meV/atom.
By those neighbours, the Rb polyhedra share edges with one another and form isolated groups; the K polyhedra share edges with one another and form isolated groups; the V polyhedra share corners with one another and form chains; the Ag polyhedra share edges with one another and form isolated groups. All the bonds between cations and anions together form a three-dimensional network.

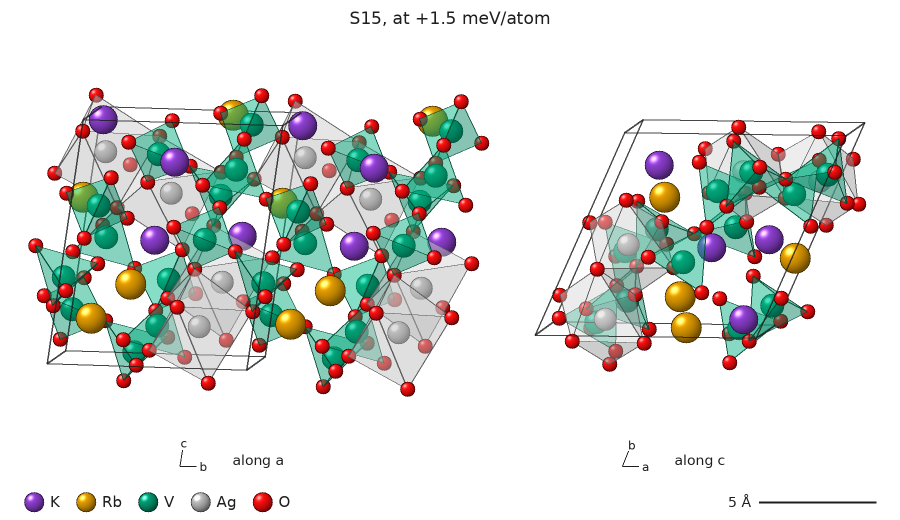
S15, at +1.5 meV/atom, seen along a (left) and along c (right), with its conventional cell outlined. Polyhedra are drawn round V and Ag, and the bonds of K and Rb are left out.

S16, with 60 atoms in the cell that was calculated:
P1; a 8.818, b 10.101, c 11.925, α 82.8, β 74.9, γ 69.0
K 0.455 0.936 0.653
K 0.882 0.383 0.024
K 0.650 0.133 0.049
K 0.026 0.512 0.293
Rb 0.980 0.484 0.711
Rb 0.360 0.838 0.961
Rb 0.310 0.817 0.376
Rb 0.685 0.188 0.620
V 0.226 0.142 0.156
V 0.113 0.181 0.516
V 0.337 0.261 0.877
V 0.999 0.065 0.796
V 0.552 0.483 0.815
V 0.443 0.517 0.188
V 0.667 0.578 0.532
V 0.335 0.401 0.463
V 0.892 0.804 0.478
V 0.788 0.841 0.857
V 0.996 0.926 0.202
V 0.678 0.740 0.138
Ag 0.783 0.273 0.317
Ag 0.215 0.708 0.681
Ag 0.123 0.617 0.985
Ag 0.557 0.047 0.353
O 0.821 0.008 0.815
O 0.005 0.182 0.668
O 0.334 0.143 0.004
O 0.515 0.318 0.858
O 0.969 0.151 0.913
O 0.364 0.174 0.762
O 0.968 0.708 0.839
O 0.374 0.618 0.828
O 0.171 0.926 0.783
O 0.164 0.399 0.890
O 0.991 0.167 0.439
O 0.358 0.140 0.232
O 0.314 0.482 0.580
O 0.331 0.523 0.338
O 0.670 0.470 0.665
O 0.837 0.646 0.509
O 0.510 0.262 0.442
O 0.702 0.482 0.420
O 0.291 0.047 0.492
O 0.725 0.948 0.500
O 0.156 0.346 0.482
O 0.486 0.708 0.548
O 0.312 0.527 0.108
O 0.665 0.510 0.893
O 0.510 0.670 0.157
O 0.675 0.853 0.008
O 0.001 0.803 0.327
O 0.175 0.981 0.183
O 0.642 0.832 0.252
O 0.018 0.845 0.085
O 0.604 0.368 0.166
O 0.054 0.282 0.186
O 0.860 0.610 0.124
O 0.821 0.066 0.222
O 0.672 0.816 0.780
O 0.019 0.801 0.558
Rb has 8 O at 2.78–3.10 Å; K has 6 or 8 O at 2.60–3.00 Å; V has 4 O at 1.64–1.81 Å; Ag has 6 O at 2.37–2.58 Å.
Volume 15.95 Å³/atom. Energy +1.6 meV/atom.
By those neighbours, the Rb polyhedra share edges with one another and form isolated groups; the K polyhedra share edges with one another and form isolated groups; the V polyhedra share corners with one another and form chains; the Ag polyhedra share edges with one another and form isolated groups. All the bonds between cations and anions together form a three-dimensional network.

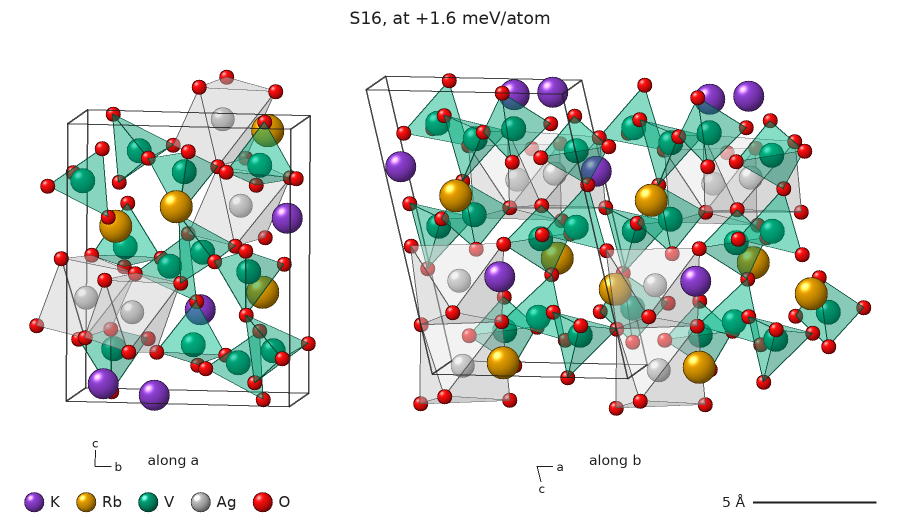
S16, at +1.6 meV/atom, seen along a (left) and along b (right), with its conventional cell outlined. Polyhedra are drawn round V and Ag, and the bonds of K and Rb are left out.

S17, with 60 atoms in the cell that was calculated:
P1; a 10.059, b 10.089, c 11.220, α 74.3, β 74.2, γ 62.3
K 0.900 0.266 0.421
K 0.483 0.679 0.417
K 0.548 0.940 0.750
K 0.855 0.652 0.249
Rb 0.102 0.721 0.581
Rb 0.781 0.389 0.918
Rb 0.433 0.068 0.252
Rb 0.232 0.614 0.088
V 0.892 0.063 0.734
V 0.760 0.948 0.436
V 0.091 0.945 0.263
V 0.226 0.067 0.576
V 0.556 0.730 0.065
V 0.438 0.604 0.767
V 0.778 0.602 0.602
V 0.891 0.732 0.897
V 0.236 0.395 0.412
V 0.105 0.268 0.093
V 0.440 0.270 0.933
V 0.573 0.384 0.238
Ag 0.524 0.313 0.590
Ag 0.174 0.981 0.916
Ag 0.160 0.349 0.754
Ag 0.811 0.015 0.080
O 0.614 0.090 0.498
O 0.748 0.213 0.678
O 0.374 0.923 0.520
O 0.236 0.795 0.315
O 0.795 0.780 0.555
O 0.057 0.032 0.612
O 0.192 0.231 0.452
O 0.931 0.981 0.391
O 0.258 0.097 0.701
O 0.053 0.913 0.141
O 0.723 0.923 0.312
O 0.924 0.093 0.859
O 0.294 0.752 0.821
O 0.404 0.861 0.007
O 0.034 0.584 0.842
O 0.927 0.470 0.663
O 0.469 0.442 0.893
O 0.718 0.703 0.940
O 0.857 0.895 0.771
O 0.611 0.633 0.723
O 0.932 0.765 0.015
O 0.760 0.549 0.483
O 0.399 0.569 0.649
O 0.579 0.781 0.182
O 0.953 0.414 0.143
O 0.093 0.548 0.361
O 0.710 0.238 0.176
O 0.585 0.128 0.991
O 0.132 0.110 0.221
O 0.397 0.361 0.284
O 0.539 0.551 0.117
O 0.273 0.303 0.055
O 0.619 0.403 0.360
O 0.414 0.230 0.810
O 0.080 0.231 0.968
O 0.276 0.421 0.535
Rb has 8 O at 2.77–3.08 Å; K has 6 or 8 O at 2.61–3.09 Å; V has 4 O at 1.64–1.81 Å; Ag has 6 O at 2.37–2.57 Å.
Volume 15.93 Å³/atom. Energy +1.6 meV/atom.

S18, with 60 atoms in the cell that was calculated:
P1; a 8.806, b 10.102, c 11.924, α 82.7, β 75.1, γ 69.1
K 0.612 0.125 0.986
K 0.525 0.012 0.293
K 0.851 0.371 0.955
K 0.722 0.217 0.680
Rb 0.148 0.653 0.046
Rb 0.488 0.967 0.710
Rb 0.807 0.325 0.372
Rb 0.185 0.684 0.619
V 0.384 0.315 0.473
V 0.270 0.359 0.847
V 0.489 0.439 0.201
V 0.160 0.246 0.129
V 0.719 0.654 0.150
V 0.619 0.679 0.514
V 0.829 0.761 0.872
V 0.504 0.579 0.796
V 0.061 0.983 0.820
V 0.948 0.019 0.188
V 0.176 0.087 0.535
V 0.843 0.899 0.460
Ag 0.048 0.550 0.348
Ag 0.951 0.450 0.646
Ag 0.384 0.887 0.024
Ag 0.289 0.785 0.317
O 0.984 0.186 0.147
O 0.163 0.357 0.998
O 0.493 0.309 0.321
O 0.669 0.493 0.183
O 0.126 0.342 0.240
O 0.506 0.371 0.079
O 0.128 0.886 0.168
O 0.547 0.796 0.170
O 0.334 0.109 0.124
O 0.315 0.576 0.229
O 0.138 0.365 0.770
O 0.505 0.335 0.549
O 0.329 0.516 0.818
O 0.503 0.687 0.663
O 0.833 0.645 0.000
O 0.002 0.825 0.850
O 0.472 0.674 0.907
O 0.855 0.674 0.757
O 0.436 0.216 0.821
O 0.897 0.128 0.846
O 0.683 0.446 0.784
O 0.650 0.894 0.891
O 0.503 0.662 0.433
O 0.842 0.659 0.231
O 0.664 0.842 0.477
O 0.839 0.026 0.340
O 0.169 0.980 0.669
O 0.352 0.146 0.512
O 0.824 0.971 0.581
O 0.210 0.989 0.425
O 0.795 0.542 0.501
O 0.205 0.448 0.495
O 0.018 0.762 0.435
O 0.004 0.225 0.542
O 0.827 0.996 0.115
O 0.193 0.976 0.898
Rb has 8 O at 2.77–3.07 Å; K has 6 or 8 O at 2.60–3.02 Å; V has 4 O at 1.64–1.82 Å; Ag has 6 O at 2.35–2.57 Å.
Volume 15.94 Å³/atom. Energy +1.7 meV/atom.
